# Phonon polaritons: Fe5Ni4O2F14, polymorph F1

The nominal charges in Fe5Ni4O2F14 are Fe +2, Ni +2, O -2 and F -1.

## Ordering F1-420 (P1)

It stands for 56% of the polymorph at 300 K. Its modes are its own, so what follows isn't averaged with other orderings.

The modes are from r²SCAN+rVV10 with a Hubbard U of 2.67 eV on Fe and 3.56 eV on Ni, and the response to a field from HSE06, in our DFT code. The log of the vibrations tells of the spins and the U.

Light and a polar vibration of the same frequency mix into a phonon polariton. Its wave vector is k = 2πν√ε(ν), where ε(ν) is ε∞ plus each mode's S/(ν₀² − ν²). The strengths S follow from the Born charges and the modes, and are printed in the log of the infrared spectrum.

With ε∞ of 2.690, 2.754 and 2.598 along x, y and z, and without damping, these give the following. A dash marks a negative permittivity, at which no wave travels. Only the diagonal is used, which is approximate in a crystal of this low symmetry.

| cm⁻¹ | ε xx | ε yy | ε zz | k/2π along x, y, z's fields (cm⁻¹) |
| --- | --- | --- | --- | --- |
| 10.4 | 6.49 | 6.51 | 6.72 | 26 27 27 |
| 20.4 | 6.50 | 6.53 | 6.74 | 52 52 53 |
| 30.4 | 6.54 | 6.56 | 6.80 | 78 78 79 |
| 40.4 | 6.60 | 6.62 | 6.89 | 104 104 106 |
| 50.4 | 6.66 | 6.72 | 7.16 | 130 131 135 |
| 60.4 | 6.74 | 6.72 | 7.06 | 157 157 160 |
| 70.4 | 6.85 | 6.87 | 7.23 | 184 185 189 |
| 80.4 | 6.92 | 6.95 | 7.44 | 212 212 219 |
| 90.4 | 7.03 | 6.97 | 7.74 | 240 239 252 |
| 100.4 | 7.23 | 7.03 | 8.11 | 270 266 286 |
| 110.4 | 7.70 | 7.22 | 8.60 | 306 297 324 |
| 120.4 | 7.85 | 7.80 | 9.04 | 337 336 362 |
| 130.4 | 7.60 | 6.58 | 9.14 | 360 334 394 |
| 140.4 | 7.29 | 4.88 | 15.03 | 379 310 544 |
| 150.4 | 10.78 | 7.63 | 11.22 | 494 415 504 |
| 160.4 | 8.70 | 7.75 | 11.97 | 473 447 555 |
| 170.4 | 12.19 | 9.61 | 13.27 | 595 528 621 |
| 180.4 | 15.71 | 14.94 | 28.48 | 715 697 963 |
| 190.4 | 3.60 | 5.90 | 7.84 | 361 463 533 |
| 200.4 | 7.52 | 9.19 | 42.71 | 550 607 1310 |
| 210.4 | -4.84 | 3.96 | -9.66 | – 419 – |
| 220.4 | -2.42 | 4.34 | -4.17 | – 459 – |
| 230.4 | 5.34 | 9.01 | -1.88 | 532 692 – |
| 240.4 | 11.20 | 13.69 | 1.57 | 804 890 302 |
| 250.4 | 3.55 | 4.82 | 1.87 | 472 550 342 |
| 260.4 | 6.27 | 6.37 | 4.34 | 652 657 543 |
| 270.4 | 17.80 | 25.54 | 3.32 | 1141 1366 493 |
| 280.4 | 5.62 | 7.28 | 4.14 | 665 757 571 |
| 290.4 | 7.29 | 7.95 | 3.90 | 784 819 573 |
| 300.4 | 6.19 | 9.13 | 3.79 | 747 908 584 |
| 310.4 | 10.07 | 10.02 | 4.18 | 985 983 635 |
| 320.4 | 5.88 | 15.22 | 5.07 | 777 1250 721 |
| 330.4 | 4.63 | -0.03 | 5.91 | 711 – 803 |
| 340.4 | 20.17 | 33.39 | 7.23 | 1529 1967 916 |
| 350.4 | 5.52 | 2.80 | 8.64 | 823 587 1030 |
| 360.4 | -203.15 | 24.09 | 0.30 | – 1769 196 |
| 370.4 | 681.10 | 2285.08 | 56.93 | 9667 17706 2795 |
| 380.4 | -0.38 | -3.87 | 11.35 | – – 1281 |
| 390.4 | -6.79 | -7.98 | 15.49 | – – 1537 |
| 400.4 | -23.20 | -46.45 | 4.13 | – – 814 |
| 410.4 | 9.58 | -4.72 | 275.15 | 1270 – 6808 |
| 420.4 | 9.26 | -1.51 | 36.01 | 1280 – 2523 |
| 430.4 | -54.73 | -19.65 | -22.89 | – – – |
| 440.4 | -17.14 | 5.34 | 8.46 | – 1018 1281 |
| 450.4 | -7.56 | -3.05 | -6.56 | – – – |
| 460.4 | -5.26 | -4.47 | -6.62 | – – – |
| 470.4 | -3.82 | -3.96 | -4.94 | – – – |
| 480.4 | -2.54 | -2.53 | -2.79 | – – – |
| 490.4 | -3.44 | -2.77 | -2.54 | – – – |
| 500.4 | -1.75 | -1.52 | -1.59 | – – – |
| 510.4 | -1.12 | -0.85 | -0.97 | – – – |
| 520.4 | -0.79 | 0.04 | -0.67 | – 109 – |
| 530.4 | -0.33 | -0.05 | -0.27 | – – – |
| 540.4 | -0.07 | 0.48 | 0.03 | – 374 96 |
| 550.4 | -0.62 | -4.32 | 0.38 | – – 338 |
| 560.4 | 2.01 | 0.19 | 5.50 | 794 243 1314 |
| 570.4 | 0.31 | 0.30 | 0.39 | 317 312 357 |
| 580.4 | 0.70 | 1.08 | 1.15 | 485 602 624 |
| 590.4 | 0.48 | 0.13 | 0.30 | 409 217 324 |
| 600.4 | 0.69 | 0.52 | 0.66 | 499 435 487 |
| 610.4 | 0.83 | 0.71 | 0.83 | 555 514 555 |
| 620.4 | 0.94 | 0.85 | 0.95 | 601 571 605 |
| 630.4 | 1.03 | 0.96 | 1.05 | 641 618 647 |
| 640.4 | 1.12 | 1.06 | 1.14 | 678 660 684 |
| 650.4 | 1.20 | 1.15 | 1.22 | 712 697 718 |
| 660.4 | 1.27 | 1.23 | 1.29 | 744 732 750 |
| 670.4 | 1.34 | 1.30 | 1.35 | 775 764 780 |
| 680.4 | 1.40 | 1.37 | 1.41 | 804 795 809 |
| 690.4 | 1.45 | 1.43 | 1.47 | 832 825 836 |
| 700.4 | 1.50 | 1.48 | 1.51 | 859 853 862 |
| 710.4 | 1.55 | 1.53 | 1.56 | 885 880 887 |
| 720.4 | 1.60 | 1.58 | 1.60 | 910 906 912 |
| 730.4 | 1.64 | 1.63 | 1.64 | 935 932 936 |
| 740.4 | 1.68 | 1.67 | 1.68 | 959 957 959 |

Where some of the whole tensor's principal values are negative and others positive the crystal is hyperbolic, and guides light on cones. These are the ranges over which the number of negative values stays the same, leaving out those narrower than 3 cm⁻¹:

| From (cm⁻¹) | To (cm⁻¹) | Signs |
| --- | --- | --- |
| 201 | 205 | one principal value negative |
| 212 | 218 | one principal value negative |
| 222 | 226 | one principal value negative |
| 230 | 234 | one principal value negative |
| 345 | 349 | one principal value negative |
| 362 | 366 | one principal value negative |
| 387 | 391 | two negative |
| 400 | 406 | one principal value negative |
| 407 | 411 | one principal value negative |
| 419 | 423 | one principal value negative |
| 424 | 432 | two negative |
| 437 | 441 | two negative |
| 442 | 451 | all three negative |
| 455 | 458 | all three negative |
| 466 | 469 | all three negative |
| 478 | 481 | all three negative |
| 482 | 486 | all three negative |
| 488 | 514 | all three negative |
| 521 | 526 | all three negative |
| 527 | 531 | two negative |
| 533 | 539 | two negative |
| 539 | 549 | one principal value negative |
| 552 | 561 | one principal value negative |
| 563 | 569 | one principal value negative |
| 584 | 593 | one principal value negative |

A flat face binds a surface polariton near where ε rises through −1, and a small sphere resonates where it rises through −2. Taking each axis as if it were isotropic, and leaving out crossings that lie within 1 cm⁻¹ of a mode with strength along that axis:

| Axis | ε = −1 (cm⁻¹) | ε = −2 (cm⁻¹) |
| --- | --- | --- |
| x | 208, 221, 297, 329, 346, 350, 367, 375, 380, 416, 486, 512, 519 | 220, 296, 329, 350, 367, 375, 380, 405, 484, 497 |
| y | 330, 350, 362, 371, 381, 385, 413, 417, 421, 425, 440, 451, 465, 476, 508, 554, 586 | 330, 350, 362, 371, 381, 385, 413, 416, 420, 425, 439, 451, 464, 475, 481, 487, 495, 552, 585 |
| z | 199, 217, 224, 231, 413, 440, 510, 518, 563, 585 | 199, 217, 222, 413, 440, 476, 481, 495 |

With a break of under 0.5 cm⁻¹ taken as none, the widest band in which ε is under −1 is 434.4–465.6 cm⁻¹ along x, 487.9–508.2 cm⁻¹ along y and 482.0–510.0 cm⁻¹ along z. Such a band can end within 1 cm⁻¹ of a mode, and so at a crossing that the table leaves out.

Along x the end at 465.6 cm⁻¹ is only a weak mode's break. With breaks of under 2 cm⁻¹ passed over, as a little damping would close them, the band goes on to 512 cm⁻¹.

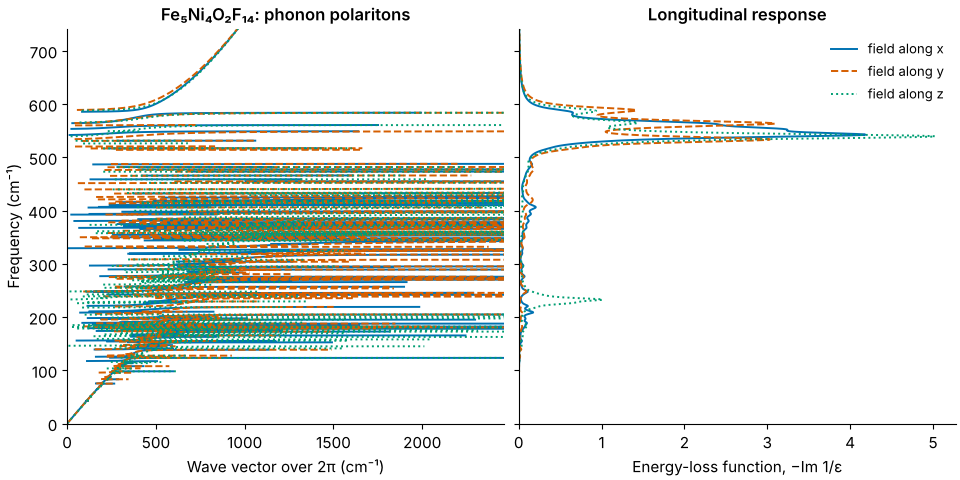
Left: the dispersion of light in ordering F1-420 (P1), without damping, for a field along each Cartesian axis. No wave travels where a curve is missing. Right: the energy-loss function with the assumed widths, which peaks at the longitudinal frequencies.

The widest ranges over which it is hyperbolic without a break, on a grid with steps of 0.12 cm⁻¹, are 398–434, 533–569 and 201–218 cm⁻¹.

## Ordering F1-718 (P1)

It stands for 44% of the polymorph at 300 K. Its modes are its own, so what follows isn't averaged with other orderings.

The modes are from r²SCAN+rVV10 with a Hubbard U of 2.67 eV on Fe and 3.56 eV on Ni, and the response to a field from HSE06, in our DFT code. The log of the vibrations tells of the spins and the U.

Light and a polar vibration of the same frequency mix into a phonon polariton. Its wave vector is k = 2πν√ε(ν), where ε(ν) is ε∞ plus each mode's S/(ν₀² − ν²). The strengths S follow from the Born charges and the modes, and are printed in the log of the infrared spectrum.

With ε∞ of 2.708, 2.771 and 2.601 along x, y and z, and without damping, these give the following. A dash marks a negative permittivity, at which no wave travels. Only the diagonal is used, which is approximate in a crystal of this low symmetry.

| cm⁻¹ | ε xx | ε yy | ε zz | k/2π along x, y, z's fields (cm⁻¹) |
| --- | --- | --- | --- | --- |
| 10.4 | 6.54 | 6.69 | 6.83 | 27 27 27 |
| 20.4 | 6.56 | 6.71 | 6.86 | 52 53 53 |
| 30.4 | 6.59 | 6.75 | 6.92 | 78 79 80 |
| 40.4 | 6.67 | 6.91 | 7.01 | 104 106 107 |
| 50.4 | 6.70 | 6.94 | 7.18 | 130 133 135 |
| 60.4 | 6.78 | 6.88 | 7.22 | 157 158 162 |
| 70.4 | 7.01 | 7.02 | 7.39 | 186 186 191 |
| 80.4 | 6.87 | 7.25 | 7.62 | 211 217 222 |
| 90.4 | 6.98 | 6.84 | 7.89 | 239 236 254 |
| 100.4 | 7.30 | 7.25 | 8.39 | 271 270 291 |
| 110.4 | 8.47 | 8.29 | 9.19 | 321 318 335 |
| 120.4 | 7.70 | 8.38 | 9.60 | 334 349 373 |
| 130.4 | 7.60 | 7.20 | 9.20 | 360 350 396 |
| 140.4 | 6.87 | 2.79 | 13.12 | 368 235 509 |
| 150.4 | 10.43 | 8.41 | -87.99 | 486 436 – |
| 160.4 | 8.88 | 7.83 | -8.81 | 478 449 – |
| 170.4 | 10.54 | 8.87 | -23.63 | 553 507 – |
| 180.4 | 315.97 | 103.01 | 899.37 | 3207 1831 5410 |
| 190.4 | -20706.75 | -1992.68 | -18036.31 | – – – |
| 200.4 | 8.72 | 12.32 | -11.68 | 592 703 – |
| 210.4 | 3.64 | 7.73 | -5.34 | 401 585 – |
| 220.4 | 2.22 | 9.03 | -3.25 | 328 662 – |
| 230.4 | 6.71 | 0.50 | 1.04 | 597 162 235 |
| 240.4 | -33.76 | 4.02 | 0.19 | – 482 105 |
| 250.4 | 5.69 | 8.02 | 2.30 | 597 709 379 |
| 260.4 | 12.51 | 13.36 | 5.69 | 921 952 621 |
| 270.4 | 6.49 | 3.46 | 1.78 | 689 503 361 |
| 280.4 | 1.44 | 5.21 | 3.69 | 337 640 539 |
| 290.4 | 5.97 | 10.60 | 3.65 | 710 946 555 |
| 300.4 | -0.75 | -43.25 | 4.52 | – – 639 |
| 310.4 | 72.19 | 22.54 | 4.91 | 2637 1474 688 |
| 320.4 | 10.28 | 18.50 | 5.62 | 1027 1378 760 |
| 330.4 | 9.40 | 10.22 | 5.63 | 1013 1056 784 |
| 340.4 | 27.86 | 42.65 | 6.74 | 1797 2223 884 |
| 350.4 | 234.24 | 56.24 | 9.12 | 5363 2628 1058 |
| 360.4 | -5.59 | -30.81 | 4.95 | – – 801 |
| 370.4 | 38.91 | 42.69 | 13.40 | 2311 2420 1356 |
| 380.4 | 33.96 | 270.27 | 16.65 | 2217 6254 1552 |
| 390.4 | 1.08 | -14.00 | 11.45 | 406 – 1321 |
| 400.4 | 1.09 | -4.36 | 20.70 | 418 – 1822 |
| 410.4 | 16.52 | 18.78 | 13.35 | 1668 1778 1499 |
| 420.4 | 10.90 | 7.25 | 203.25 | 1388 1132 5993 |
| 430.4 | 261.59 | 35.00 | -42.35 | 6961 2546 – |
| 440.4 | 20.31 | 146.04 | 283.81 | 1985 5322 7419 |
| 450.4 | -8.19 | -7.31 | -8.91 | – – – |
| 460.4 | -4.14 | -2.06 | 152.24 | – – 5681 |
| 470.4 | -4.31 | -2.07 | -4.24 | – – – |
| 480.4 | -2.55 | -3.24 | -2.92 | – – – |
| 490.4 | -3.11 | -1.98 | -1.86 | – – – |
| 500.4 | -1.88 | -1.42 | -1.44 | – – – |
| 510.4 | -1.21 | -0.97 | -0.90 | – – – |
| 520.4 | 8.14 | -0.12 | 2.69 | 1485 – 854 |
| 530.4 | -0.38 | -0.32 | -0.26 | – – – |
| 540.4 | 0.30 | -0.09 | 0.06 | 296 – 136 |
| 550.4 | -0.51 | 0.15 | 0.31 | – 212 308 |
| 560.4 | 0.00 | 0.42 | 0.68 | 28 362 463 |
| 570.4 | 0.18 | 1.58 | 3.89 | 240 717 1126 |
| 580.4 | 0.36 | 0.39 | 0.18 | 347 363 245 |
| 590.4 | 0.53 | 0.61 | 0.54 | 428 461 436 |
| 600.4 | 0.67 | 0.75 | 0.73 | 490 522 513 |
| 610.4 | 0.79 | 0.87 | 0.87 | 542 571 568 |
| 620.4 | 0.90 | 0.98 | 0.98 | 587 613 614 |
| 630.4 | 0.99 | 1.07 | 1.07 | 628 652 653 |
| 640.4 | 1.08 | 1.15 | 1.16 | 666 688 689 |
| 650.4 | 1.16 | 1.23 | 1.23 | 701 722 723 |
| 660.4 | 1.24 | 1.30 | 1.30 | 734 753 754 |
| 670.4 | 1.30 | 1.37 | 1.37 | 765 784 783 |
| 680.4 | 1.36 | 1.43 | 1.42 | 795 813 811 |
| 690.4 | 1.42 | 1.48 | 1.47 | 823 841 838 |
| 700.4 | 1.48 | 1.53 | 1.52 | 851 868 864 |
| 710.4 | 1.53 | 1.58 | 1.57 | 878 894 890 |
| 720.4 | 1.57 | 1.63 | 1.61 | 903 919 914 |

Where some of the whole tensor's principal values are negative and others positive the crystal is hyperbolic, and guides light on cones. These are the ranges over which the number of negative values stays the same, leaving out those narrower than 3 cm⁻¹:

| From (cm⁻¹) | To (cm⁻¹) | Signs |
| --- | --- | --- |
| 180 | 183 | one principal value negative |
| 184 | 188 | one principal value negative |
| 201 | 204 | one principal value negative |
| 209 | 216 | one principal value negative |
| 221 | 225 | one principal value negative |
| 360 | 365 | one principal value negative |
| 381 | 385 | two negative |
| 390 | 394 | one principal value negative |
| 399 | 404 | one principal value negative |
| 405 | 409 | one principal value negative |
| 415 | 421 | one principal value negative |
| 421 | 425 | two negative |
| 431 | 439 | all three negative |
| 442 | 449 | all three negative |
| 449 | 454 | all three negative |
| 461 | 467 | all three negative |
| 471 | 477 | all three negative |
| 478 | 484 | all three negative |
| 486 | 491 | all three negative |
| 492 | 513 | all three negative |
| 516 | 520 | all three negative |
| 520 | 525 | all three negative |
| 527 | 531 | all three negative |
| 532 | 537 | all three negative |
| 539 | 544 | one principal value negative |
| 545 | 561 | one principal value negative |
| 572 | 581 | one principal value negative |

A flat face binds a surface polariton near where ε rises through −1, and a small sphere resonates where it rises through −2. Taking each axis as if it were isotropic, and leaving out crossings that lie within 1 cm⁻¹ of a mode with strength along that axis:

| Axis | ε = −1 (cm⁻¹) | ε = −2 (cm⁻¹) |
| --- | --- | --- |
| x | 186, 197, 218, 242, 312, 345, 361, 370, 372, 379, 389, 395, 400, 410, 416, 484, 515, 528, 547 | 186, 217, 241, 345, 361, 369, 379, 389, 395, 410, 415, 482, 499, 546 |
| y | 226, 230, 236, 302, 328, 363, 372, 385, 397, 402, 407, 419, 423, 439, 510 | 226, 230, 236, 302, 328, 345, 362, 372, 385, 393, 396, 401, 407, 418, 423, 439, 476, 490 |
| z | 182, 218, 223, 407, 428, 509, 574 | 182, 198, 215, 221, 406, 428, 439, 490, 493, 573 |

With a break of under 0.5 cm⁻¹ taken as none, the widest band in which ε is under −1 is 486.1–514.6 cm⁻¹ along x, 477.6–509.7 cm⁻¹ along y and 455.3–508.5 cm⁻¹ along z. Such a band can end within 1 cm⁻¹ of a mode, and so at a crossing that the table leaves out.

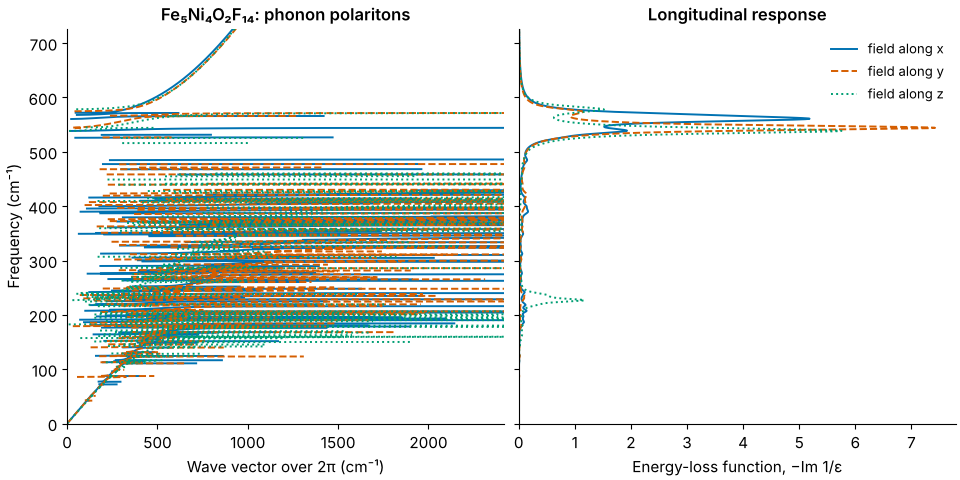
Left: the dispersion of light in ordering F1-718 (P1), without damping, for a field along each Cartesian axis. No wave travels where a curve is missing. Right: the energy-loss function with the assumed widths, which peaks at the longitudinal frequencies.

The widest ranges over which it is hyperbolic without a break, on a grid with steps of 0.12 cm⁻¹, are 201–228, 538–561 and 411–431 cm⁻¹.
